# Raman spectrum: Sc3Si2As3F32, polymorph S1

The nominal charges in Sc3Si2As3F32 are Sc +3, Si +4, As +5 and F -1.

## The Raman tensors

A vibration scatters light if it changes the polarisability. The modes are from r²SCAN+rVV10. Third-order perturbation theory in r²SCAN, in our DFT code, gives how a shift of each atom changes the cell's polarisability. It also gives an estimate of its own error.

It returned these slopes of the polarisability in Å², for a shift of each atom along each axis, and 0.0581 Å² as its estimate of any one's error. They were then made to sum to zero over the atoms, and averaged over the symmetry.

| Atom | Shift | xx | yy | zz | yz | xz | xy |
| --- | --- | --- | --- | --- | --- | --- | --- |
| F1 | x | -0.5829 | -0.3566 | -0.3100 | 0.0660 | -0.0430 | -0.7631 |
| F1 | y | -1.6618 | -3.2431 | -2.1175 | -0.0552 | 0.0412 | -0.2433 |
| F1 | z | 0.0228 | -0.0999 | 0.2736 | -0.9068 | -0.1694 | -0.0104 |
| F2 | x | 1.4582 | 1.0321 | 1.1728 | 0.0763 | -0.0511 | -0.2593 |
| F2 | y | -0.5221 | -1.1706 | -0.7491 | -0.1325 | 0.0504 | 0.5054 |
| F2 | z | -0.0795 | -0.0121 | -0.3911 | -0.2637 | 0.3357 | -0.0098 |
| F3 | x | 1.5645 | 0.8882 | 0.7927 | 0.0932 | 0.6933 | 0.0006 |
| F3 | y | -0.2135 | -0.5718 | -0.1366 | 0.6581 | 0.0821 | 0.4402 |
| F3 | z | 1.5023 | 1.7302 | 2.9516 | -0.0066 | 0.6440 | 0.1519 |
| F4 | x | -2.0927 | -0.5291 | -0.1139 | -0.0739 | -0.5395 | 0.4090 |
| F4 | y | 0.4006 | 0.0977 | -0.1021 | -0.4735 | -0.0594 | -0.1818 |
| F4 | z | -2.0749 | -1.4636 | -1.9097 | -0.1348 | -0.3164 | 0.1319 |
| F5 | x | -0.9974 | -0.4906 | -1.3547 | 0.1861 | -0.4999 | -0.1290 |
| F5 | y | -0.1760 | -0.1301 | 0.1961 | -0.1218 | 0.1228 | -0.2515 |
| F5 | z | 0.0233 | -0.0027 | -1.6896 | 0.3251 | -0.9201 | 0.0906 |
| F6 | x | 0.0426 | 0.1018 | 0.1012 | -0.2205 | 0.1729 | 0.0695 |
| F6 | y | -0.2602 | 0.2288 | 0.3664 | -0.7435 | -0.1591 | -0.1979 |
| F6 | z | 0.6184 | 0.1647 | 0.5705 | 0.0313 | 0.0342 | -0.0651 |
| F7 | x | 0.4553 | 0.6608 | 0.1358 | 0.2162 | 0.0455 | -0.3570 |
| F7 | y | -0.3619 | 0.7022 | -0.1700 | 0.5353 | 0.2279 | -0.3545 |
| F7 | z | -0.3299 | -0.2331 | -0.6823 | 0.0917 | 0.1013 | 0.0906 |
| F8 | x | -0.9419 | -0.4015 | -0.4406 | 0.0260 | 0.0293 | -0.2831 |
| F8 | y | -0.5109 | -0.7582 | -1.1331 | 0.5994 | -0.1782 | -0.1447 |
| F8 | z | -0.1324 | 0.2944 | 1.4980 | -1.0773 | 0.1127 | -0.1761 |
| F9 | x | -2.5114 | -1.0097 | -0.8108 | 0.2588 | -0.5105 | 0.4112 |
| F9 | y | 0.8318 | 0.5922 | 0.3714 | 0.3155 | 0.2966 | -0.3611 |
| F9 | z | 0.9077 | 1.2059 | 1.5092 | 0.2303 | -0.4673 | -0.0429 |
| F10 | x | -0.3178 | -0.1338 | -0.3462 | 0.0201 | 0.5260 | 0.1376 |
| F10 | y | 0.3313 | 0.3624 | 0.4165 | 0.4916 | 0.0409 | -0.0530 |
| F10 | z | 1.1741 | 0.9204 | 2.5671 | 0.1272 | -0.0261 | -0.0701 |
| F11 | x | 3.0413 | 1.5774 | 0.9492 | 0.1256 | -0.5887 | -0.1159 |
| F11 | y | -0.5652 | -1.0130 | -0.3305 | -0.4054 | 0.0867 | 0.6982 |
| F11 | z | -1.3210 | -1.0544 | -1.3662 | -0.3398 | 0.7730 | 0.0813 |
| F12 | x | 0.9693 | 0.5787 | 0.1205 | -0.0241 | -0.1009 | 1.0129 |
| F12 | y | 1.9638 | 3.3963 | 0.5684 | -0.0669 | -0.1072 | 1.2106 |
| F12 | z | -0.1254 | -0.2037 | 0.1815 | 0.4842 | 0.1184 | -0.0612 |
| F13 | x | 0.0870 | -0.0850 | -0.5211 | -0.6945 | 0.0227 | -0.4792 |
| F13 | y | -0.8768 | -0.6407 | 0.0602 | 0.3132 | -0.4506 | 0.3968 |
| F13 | z | -1.0206 | -0.9235 | -1.9067 | 0.4061 | -0.3716 | -0.1048 |
| F14 | x | -1.8582 | -0.9992 | -1.0016 | -0.1465 | -0.0749 | -0.3529 |
| F14 | y | -0.7425 | -1.2415 | -0.7618 | -0.1883 | -0.0490 | -0.4418 |
| F14 | z | -0.0660 | -0.0944 | -0.3779 | -0.3286 | -0.3233 | -0.0787 |
| F15 | x | -0.0665 | 0.0128 | 0.0356 | 0.0076 | -0.1990 | 0.3645 |
| F15 | y | 0.7521 | 1.6101 | 1.2141 | -0.7321 | -0.0337 | -0.0195 |
| F15 | z | -0.5699 | -1.1157 | -1.7123 | 0.5232 | 0.0673 | 0.0642 |
| F16 | x | -0.0065 | 0.0753 | -0.0011 | 0.0278 | 0.2115 | 0.3211 |
| F16 | y | 0.6062 | 0.8968 | 0.9050 | 0.2368 | -0.0193 | 0.0683 |
| F16 | z | 0.5053 | 0.5337 | 1.8764 | -0.1185 | -0.1090 | 0.1024 |
| F17 | x | 1.8399 | 0.9315 | 1.0068 | -0.0861 | 0.0732 | -0.3262 |
| F17 | y | -0.6364 | -1.1256 | -0.6643 | 0.0450 | -0.0278 | 0.5030 |
| F17 | z | -0.0622 | -0.1369 | -0.1554 | -0.2972 | 0.5017 | 0.0142 |
| F18 | x | 0.2607 | 0.1482 | 0.1379 | -0.0369 | -0.2282 | 0.4214 |
| F18 | y | 1.0191 | 1.4194 | 1.0690 | -0.5298 | 0.0004 | 0.1171 |
| F18 | z | -0.5367 | -0.5747 | -1.1382 | 0.5034 | 0.1607 | 0.0378 |
| F19 | x | -0.9453 | -1.2878 | -0.3365 | -0.0317 | -0.0318 | -0.6423 |
| F19 | y | -1.2908 | -4.5862 | -0.5384 | -0.1678 | 0.0198 | -0.2263 |
| F19 | z | -0.0479 | -0.0599 | 0.2116 | -0.5836 | -0.2525 | 0.0083 |
| F20 | x | -0.2298 | -0.5817 | 0.2629 | 0.7272 | -0.2987 | 0.3421 |
| F20 | y | 0.1438 | 0.4327 | -0.5511 | -0.3343 | 0.8521 | -0.3601 |
| F20 | z | 1.3870 | 1.0576 | 2.0241 | -0.2967 | 0.3079 | 0.0041 |
| F21 | x | 0.2695 | 0.0067 | 0.3939 | -0.4252 | 0.8996 | -0.1503 |
| F21 | y | -0.0644 | 0.1478 | -0.0221 | -0.0228 | -0.3285 | 0.2597 |
| F21 | z | -0.2326 | -0.5993 | -0.8857 | 0.0803 | 0.1789 | -0.1114 |
| F22 | x | 1.0587 | -0.4234 | 0.0071 | -0.0054 | -0.5617 | -0.6285 |
| F22 | y | 0.4869 | 0.8117 | 0.3181 | 0.0771 | -0.1501 | -0.5646 |
| F22 | z | 0.2010 | 0.4124 | 0.6117 | 0.2190 | 0.0267 | -0.1012 |
| F23 | x | 0.3805 | 0.1745 | 0.5575 | 0.1911 | 0.2265 | 0.3036 |
| F23 | y | 0.2754 | 1.3041 | 1.8435 | 1.0095 | 0.1580 | 0.1740 |
| F23 | z | -0.3083 | 0.6133 | 1.6866 | 1.2570 | 0.3280 | 0.3229 |
| F24 | x | -3.3164 | -1.6010 | -1.8554 | 0.2209 | -0.2070 | 0.3112 |
| F24 | y | 0.6824 | 1.1110 | 0.7434 | 0.0483 | 0.1128 | -0.7348 |
| F24 | z | -0.0953 | 0.0457 | -0.1978 | 0.2963 | -0.7853 | 0.0609 |
| F25 | x | 3.8479 | 1.7914 | 1.6072 | -0.0489 | 0.0498 | -0.9109 |
| F25 | y | -1.1377 | -1.1223 | -0.5593 | 0.2530 | -0.0075 | 0.9709 |
| F25 | z | 0.2423 | 0.2624 | 0.2824 | -0.2809 | 0.7632 | -0.0435 |
| F26 | x | -0.7063 | -0.4529 | -0.5028 | -0.0319 | -0.6286 | -0.6761 |
| F26 | y | -1.1532 | -2.4037 | -1.5770 | -0.8013 | -0.1554 | -0.4576 |
| F26 | z | -1.0385 | -1.2074 | -2.4263 | -0.8377 | -0.3441 | -0.1430 |
| F27 | x | 0.8888 | 0.4730 | 0.6757 | -0.1402 | -0.8531 | 0.5055 |
| F27 | y | 0.7640 | 2.1140 | 1.7740 | -1.0857 | -0.1520 | 0.3235 |
| F27 | z | -1.1605 | -1.3808 | -3.1964 | 1.1832 | 0.4345 | -0.1026 |
| F28 | x | -1.7078 | -0.7131 | -1.0080 | -0.0329 | -0.3732 | -0.3254 |
| F28 | y | -0.7393 | -1.0085 | -0.7590 | -0.1484 | -0.1944 | -0.4309 |
| F28 | z | -0.5017 | -0.3518 | -0.7428 | -0.3425 | -0.4434 | -0.0452 |
| F29 | x | -2.2767 | -0.9574 | -1.7676 | -0.1048 | 0.7809 | 0.0687 |
| F29 | y | 0.1220 | 0.4161 | 0.5465 | 0.7461 | -0.0723 | -0.5805 |
| F29 | z | 0.9555 | 0.9600 | 2.8903 | 0.4519 | -0.8937 | -0.1131 |
| F30 | x | 1.1203 | 0.3102 | 1.6906 | 0.2727 | -0.8886 | -0.1062 |
| F30 | y | -0.0529 | -0.0134 | -0.4464 | -0.2000 | 0.2254 | 0.3566 |
| F30 | z | -0.2117 | 0.4066 | -1.4779 | -0.3332 | 1.2603 | 0.0783 |
| F31 | x | 2.2310 | 0.9603 | 1.3426 | 0.0148 | 0.7892 | -0.3173 |
| F31 | y | -0.2940 | -0.1680 | -0.1093 | 0.8851 | -0.0211 | 0.5846 |
| F31 | z | 1.2352 | 1.2069 | 2.7713 | -0.0065 | 0.6605 | -0.0868 |
| F32 | x | 0.4702 | 0.3709 | 0.3573 | -0.0057 | -0.1948 | 0.6727 |
| F32 | y | 1.5695 | 3.9103 | 1.9543 | -0.0811 | -0.0324 | 0.0992 |
| F32 | z | -0.1421 | -0.2313 | -0.0671 | 0.9550 | 0.1536 | -0.0797 |
| Si1 | x | 0.1956 | -0.1969 | -0.1822 | 0.0480 | 0.1074 | 0.5650 |
| Si1 | y | 0.6178 | 0.1224 | -1.2636 | 0.6676 | 0.0059 | -0.1750 |
| Si1 | z | 0.0430 | 0.2495 | -0.0527 | -0.5925 | 0.1707 | 0.0874 |
| Si2 | x | -0.1713 | -0.1365 | 0.2292 | 0.1520 | 0.1177 | 0.4685 |
| Si2 | y | 0.4075 | 0.0829 | -0.3986 | 0.2776 | 0.2040 | -0.0612 |
| Si2 | z | 0.0627 | 0.2936 | -0.6653 | -0.2295 | -0.1324 | 0.0449 |
| Sc1 | x | -1.5223 | 0.2209 | -0.6324 | -0.1607 | 0.4463 | 0.3787 |
| Sc1 | y | -0.1286 | 0.7918 | 0.8223 | 0.0969 | 0.0120 | -0.6018 |
| Sc1 | z | 0.3586 | 0.2324 | -0.1616 | -0.2795 | -0.0730 | -0.2230 |
| Sc2 | x | 1.1624 | -0.2470 | 0.1530 | 0.0045 | 0.2791 | -0.2887 |
| Sc2 | y | 0.0062 | -1.3806 | -0.5913 | -0.2109 | -0.2485 | 0.4339 |
| Sc2 | z | -0.3822 | -0.6353 | -0.1606 | -0.0680 | -0.3646 | 0.0992 |
| Sc3 | x | -0.9026 | -0.2463 | -0.3279 | 0.3614 | -0.1395 | 0.4632 |
| Sc3 | y | 0.4475 | 0.0221 | -0.0470 | -0.2600 | -0.0111 | 0.0996 |
| Sc3 | z | 0.2842 | -0.1851 | 0.1429 | 0.2427 | 0.1821 | 0.1214 |
| As1 | x | 0.3679 | 0.6603 | -0.2921 | -0.0892 | 0.6700 | -0.4205 |
| As1 | y | -0.4511 | 0.6303 | 0.0337 | 0.2667 | -0.1465 | -0.6150 |
| As1 | z | 0.9787 | 0.1902 | -0.7747 | 0.3192 | -0.6474 | -0.1750 |
| As2 | x | -0.2311 | 0.0508 | 0.0354 | -0.3644 | 0.6269 | 0.1341 |
| As2 | y | 0.0786 | -0.4098 | 0.2948 | -0.0797 | -0.0966 | 0.0281 |
| As2 | z | -0.4511 | -0.2471 | 0.2282 | -0.1915 | -0.1597 | 0.1138 |
| As3 | x | -0.3267 | -0.1762 | 0.0399 | -0.3727 | 0.2447 | 0.1706 |
| As3 | y | 0.3330 | -0.2158 | -0.4697 | -0.6819 | 0.1613 | -0.2127 |
| As3 | z | 0.3884 | 0.0326 | -0.1387 | -0.2118 | -0.5162 | 0.1377 |

Summing over the atoms with a mode's eigenvector, over the roots of the masses, gives its Raman tensor, in Å²/√amu. A degenerate mode has one for each partner.

| cm⁻¹ | Symmetry | xx | yy | zz | yz | xz | xy |
| --- | --- | --- | --- | --- | --- | --- | --- |
| 31.4 | A | 0.003 | 0.010 | 0.007 | -0.030 | 0.004 | 0.018 |
| 37.2 | A | 0.019 | -0.015 | -0.009 | 0.012 | -0.005 | -0.006 |
| 42.0 | A | -0.018 | 0.009 | 0.020 | 0.006 | 0.026 | 0.001 |
| 44.5 | A | 0.011 | -0.004 | 0.001 | 0.019 | 0.054 | 0.000 |
| 50.2 | A | 0.016 | -0.020 | -0.019 | 0.012 | 0.019 | 0.025 |
| 53.4 | A | -0.058 | 0.008 | 0.065 | -0.008 | 0.010 | 0.026 |
| 57.8 | A | -0.029 | 0.012 | -0.036 | 0.049 | 0.020 | -0.013 |
| 59.8 | A | 0.019 | -0.006 | -0.072 | 0.003 | 0.000 | 0.003 |
| 62.1 | A | -0.054 | 0.003 | -0.023 | -0.028 | -0.041 | -0.001 |
| 62.4 | A | 0.038 | -0.041 | -0.037 | -0.025 | -0.014 | 0.035 |
| 66.8 | A | 0.007 | 0.011 | -0.013 | -0.029 | -0.025 | -0.043 |
| 71.0 | A | -0.042 | -0.022 | -0.027 | -0.039 | 0.021 | -0.027 |
| 77.8 | A | -0.016 | 0.005 | -0.011 | -0.018 | -0.012 | -0.033 |
| 78.9 | A | 0.080 | -0.014 | 0.023 | 0.057 | -0.037 | 0.036 |
| 83.1 | A | -0.005 | -0.023 | 0.016 | 0.005 | -0.027 | -0.009 |
| 88.1 | A | 0.018 | 0.021 | 0.010 | -0.007 | 0.003 | -0.001 |
| 89.3 | A | 0.052 | -0.048 | 0.008 | -0.060 | -0.018 | -0.006 |
| 95.4 | A | -0.053 | -0.020 | -0.074 | 0.010 | -0.036 | 0.001 |
| 97.9 | A | 0.031 | -0.041 | -0.006 | -0.011 | -0.024 | 0.028 |
| 100.0 | A | 0.021 | 0.023 | -0.019 | 0.015 | -0.015 | 0.007 |
| 105.1 | A | -0.034 | -0.050 | 0.008 | -0.007 | 0.023 | 0.086 |
| 106.5 | A | 0.002 | -0.078 | -0.095 | 0.008 | 0.044 | 0.038 |
| 113.4 | A | 0.021 | 0.026 | -0.004 | 0.037 | 0.034 | -0.018 |
| 114.1 | A | 0.034 | 0.026 | 0.099 | 0.030 | 0.032 | 0.020 |
| 120.0 | A | -0.063 | -0.037 | -0.048 | -0.045 | -0.020 | -0.017 |
| 123.2 | A | 0.079 | 0.008 | -0.001 | -0.049 | -0.050 | 0.076 |
| 131.0 | A | -0.020 | 0.063 | -0.003 | -0.029 | -0.022 | -0.020 |
| 137.4 | A | -0.094 | -0.092 | -0.207 | 0.002 | 0.030 | 0.000 |
| 148.1 | A | -0.043 | 0.058 | 0.002 | -0.047 | -0.009 | -0.051 |
| 152.9 | A | 0.000 | -0.122 | -0.049 | -0.038 | 0.018 | 0.012 |
| 153.8 | A | 0.004 | 0.159 | 0.172 | 0.066 | -0.021 | -0.023 |
| 158.9 | A | -0.056 | -0.073 | -0.119 | 0.048 | -0.022 | -0.046 |
| 165.7 | A | 0.065 | 0.007 | -0.017 | 0.037 | 0.042 | -0.016 |
| 187.3 | A | 0.016 | -0.034 | -0.138 | 0.010 | 0.051 | 0.003 |
| 190.4 | A | 0.058 | 0.033 | 0.049 | -0.005 | 0.033 | -0.016 |
| 195.9 | A | -0.042 | 0.031 | -0.012 | 0.048 | 0.081 | -0.007 |
| 202.8 | A | -0.084 | -0.017 | -0.069 | -0.006 | 0.033 | 0.084 |
| 211.3 | A | 0.054 | 0.016 | 0.067 | 0.042 | 0.017 | -0.002 |
| 223.2 | A | -0.007 | 0.032 | 0.020 | -0.052 | 0.033 | -0.047 |
| 232.0 | A | 0.001 | -0.056 | 0.038 | -0.008 | -0.025 | 0.024 |
| 238.5 | A | -0.089 | 0.008 | -0.138 | 0.070 | 0.026 | 0.053 |
| 238.9 | A | 0.010 | -0.061 | -0.061 | 0.064 | 0.040 | 0.051 |
| 242.7 | A | -0.001 | -0.049 | 0.055 | 0.088 | -0.013 | 0.056 |
| 246.1 | A | 0.011 | -0.023 | -0.166 | -0.042 | 0.011 | -0.055 |
| 247.0 | A | 0.084 | -0.006 | 0.153 | 0.025 | 0.005 | 0.029 |
| 248.1 | A | 0.020 | 0.103 | 0.283 | 0.025 | 0.005 | -0.013 |
| 253.0 | A | -0.040 | -0.130 | -0.164 | -0.084 | 0.017 | 0.010 |
| 254.1 | A | 0.061 | 0.022 | 0.131 | -0.026 | 0.074 | -0.082 |
| 260.9 | A | 0.006 | -0.156 | 0.115 | -0.013 | 0.022 | -0.016 |
| 266.3 | A | -0.074 | 0.104 | -0.070 | 0.084 | -0.039 | 0.024 |
| 272.2 | A | -0.125 | 0.017 | 0.116 | 0.062 | -0.040 | 0.040 |
| 273.7 | A | -0.075 | 0.018 | 0.039 | -0.006 | 0.204 | -0.036 |
| 274.8 | A | 0.012 | -0.038 | 0.047 | 0.033 | -0.030 | 0.068 |
| 282.9 | A | 0.070 | -0.158 | 0.019 | -0.054 | -0.001 | 0.045 |
| 285.7 | A | 0.005 | 0.015 | 0.026 | -0.169 | 0.196 | 0.040 |
| 286.6 | A | 0.014 | -0.035 | -0.081 | 0.164 | 0.134 | -0.077 |
| 319.6 | A | 0.186 | 0.175 | 0.065 | -0.054 | 0.074 | -0.066 |
| 329.9 | A | -0.036 | 0.099 | -0.014 | 0.026 | -0.021 | 0.022 |
| 334.8 | A | -0.129 | 0.030 | -0.114 | 0.186 | 0.120 | -0.011 |
| 336.5 | A | -0.244 | -0.339 | 0.096 | 0.174 | -0.166 | -0.014 |
| 339.1 | A | -0.041 | -0.145 | 0.189 | -0.112 | 0.042 | 0.101 |
| 342.9 | A | 0.007 | -0.129 | -0.114 | -0.129 | -0.094 | -0.140 |
| 347.1 | A | 0.074 | -0.137 | -0.177 | -0.119 | 0.111 | -0.061 |
| 349.3 | A | -0.216 | 0.018 | -0.086 | -0.258 | 0.129 | -0.042 |
| 350.6 | A | 0.041 | -0.028 | 0.053 | -0.091 | -0.114 | -0.034 |
| 353.9 | A | -0.226 | 0.125 | -0.107 | -0.119 | 0.028 | -0.043 |
| 357.8 | A | 0.168 | -0.020 | 0.032 | 0.163 | -0.199 | 0.310 |
| 359.9 | A | 0.128 | -0.084 | -0.048 | 0.208 | 0.020 | 0.028 |
| 361.7 | A | 0.140 | -0.051 | 0.075 | -0.136 | 0.010 | 0.186 |
| 364.7 | A | -0.061 | 0.005 | -0.071 | -0.045 | -0.141 | -0.167 |
| 366.9 | A | 0.027 | 0.166 | 0.023 | 0.213 | 0.165 | -0.120 |
| 369.6 | A | -0.001 | 0.048 | -0.013 | -0.057 | -0.084 | -0.115 |
| 374.1 | A | 0.172 | 0.042 | -0.093 | -0.119 | -0.069 | -0.092 |
| 374.9 | A | -0.231 | -0.030 | -0.018 | 0.015 | -0.002 | 0.033 |
| 377.5 | A | 0.024 | 0.170 | 0.191 | -0.046 | -0.053 | -0.093 |
| 378.3 | A | -0.134 | 0.089 | 0.113 | 0.187 | -0.170 | -0.058 |
| 381.8 | A | -0.021 | -0.029 | 0.096 | 0.000 | 0.108 | 0.240 |
| 383.9 | A | -0.124 | -0.047 | 0.006 | 0.176 | 0.026 | -0.085 |
| 388.4 | A | -0.098 | 0.096 | 0.243 | 0.110 | -0.136 | -0.007 |
| 393.4 | A | 0.162 | -0.051 | -0.095 | 0.021 | 0.067 | 0.055 |
| 396.0 | A | 0.003 | 0.122 | 0.293 | 0.016 | -0.011 | 0.048 |
| 406.1 | A | 0.186 | -0.105 | -0.084 | -0.014 | 0.122 | -0.047 |
| 413.5 | A | 0.173 | 0.017 | -0.040 | -0.005 | 0.185 | -0.135 |
| 432.0 | A | -0.088 | 0.063 | -0.100 | 0.066 | 0.062 | -0.001 |
| 441.9 | A | -0.136 | 0.017 | 0.299 | 0.018 | 0.064 | 0.113 |
| 454.8 | A | 0.211 | -0.137 | -0.069 | 0.122 | -0.019 | 0.038 |
| 462.1 | A | -0.073 | 0.101 | -0.167 | 0.104 | -0.181 | 0.112 |
| 468.4 | A | -0.318 | 0.132 | -0.098 | 0.095 | 0.123 | 0.081 |
| 480.6 | A | -0.017 | 0.037 | -0.110 | 0.012 | -0.254 | -0.011 |
| 481.3 | A | -0.017 | 0.078 | -0.082 | 0.370 | -0.105 | 0.032 |
| 510.1 | A | -0.361 | -0.491 | -0.146 | 0.129 | -0.073 | -0.042 |
| 518.5 | A | -0.058 | -0.319 | -0.346 | -0.055 | -0.199 | 0.001 |
| 533.9 | A | -0.338 | 0.322 | -0.475 | 0.053 | 0.090 | 0.258 |
| 544.2 | A | 0.120 | 0.314 | 0.022 | 0.043 | -0.018 | -0.016 |
| 556.2 | A | 0.400 | 0.180 | -0.518 | -0.137 | 0.010 | -0.098 |
| 597.1 | A | -0.082 | 0.275 | -0.177 | -0.063 | -0.069 | 0.122 |
| 600.0 | A | -0.293 | -0.072 | -0.281 | -0.017 | -0.053 | 0.113 |
| 648.7 | A | -0.892 | -0.901 | -0.506 | -0.011 | -0.084 | -0.180 |
| 663.4 | A | 0.357 | 0.738 | 0.185 | 0.058 | 0.049 | -0.043 |
| 677.1 | A | 0.976 | 0.389 | 0.622 | 0.014 | 0.148 | -0.288 |
| 685.9 | A | 0.780 | 1.232 | 0.886 | -0.032 | 0.003 | 0.013 |
| 714.7 | A | 0.594 | 0.412 | 0.118 | 0.060 | -0.174 | -0.016 |
| 721.5 | A | -0.794 | -0.709 | -0.974 | -0.087 | 0.269 | 0.019 |
| 743.9 | A | 0.383 | 0.129 | 0.335 | -0.015 | 0.078 | -0.115 |
| 748.0 | A | 0.668 | 0.690 | 0.855 | 0.163 | 0.143 | 0.056 |
| 759.4 | A | 0.413 | 0.567 | 0.820 | -0.306 | -0.135 | 0.048 |
| 762.3 | A | -0.095 | -0.139 | -0.090 | -0.011 | -0.011 | 0.060 |
| 767.1 | A | 0.460 | 0.631 | 0.754 | -0.042 | 0.056 | 0.056 |
| 771.6 | A | 0.191 | 0.339 | 0.459 | -0.032 | 0.147 | 0.071 |
| 784.1 | A | -0.092 | -0.133 | 0.015 | -0.028 | -0.028 | 0.044 |
| 785.4 | A | -0.719 | -0.609 | -0.852 | 0.053 | -0.043 | -0.019 |
| 924.3 | A | -0.302 | -0.314 | -0.080 | 0.059 | -0.025 | 0.011 |
| 997.0 | A | -0.184 | 0.013 | 0.060 | -0.184 | -0.058 | 0.071 |
| 1012.1 | A | -0.014 | 0.044 | -0.054 | -0.090 | -0.089 | -0.165 |
| 1021.8 | A | -0.102 | -0.085 | 0.278 | 0.042 | -0.046 | -0.063 |
| 1032.6 | A | -0.009 | 0.013 | 0.144 | -0.118 | 0.030 | 0.137 |
| 1043.3 | A | 0.142 | -0.073 | -0.150 | 0.196 | 0.002 | 0.101 |

## The lines of a powder

A powder sees only a tensor's mean a and its anisotropy γ, summed in squares over any partners. The activity, here for each primitive cell, is 45a² + 7γ², and the depolarisation ratio is 3γ²/(45a² + 4γ²), which is 0.75 unless the mode keeps the whole symmetry. For the strongest line, at 649 cm⁻¹ (A), a² = 0.5876 and γ² = 0.2715 Å⁴/amu, so 45a² + 7γ² = 28.34. A line's area is the activity times (ν₀ − ν)⁴ (n + 1)/ν, where ν₀ is the laser's 18,797 cm⁻¹ and n is the mode's occupation, here 0.047 at 300 K. These modes include polar ones. Light that is sent straight back makes a wave along its own path, whose field mixes those modes and moves some of their scattering to other frequencies. So the waves were found for 300 directions, and each one's scattering was shared among the modes that it is made of, with a weight of 1/(1 + (Δ/15 cm⁻¹)⁴) for its distance Δ from each. That usually lowers a polar line's activity, and mixing can raise it. The depolarisation ratios are those of the plain tensors. For this line the activity that is seen becomes 29.96. As the share of the light that is sent straight back, this line's is 5.43 × 10⁻⁹ per cm and steradian.

| cm⁻¹ | Symmetry | a² | γ² | Activity (Å⁴/amu) | Activity seen | Depolarisation | Area (strongest = 100) | Kinetic energy and motion |
| --- | --- | --- | --- | --- | --- | --- | --- | --- |
| 31.4 | A | 0 | 0.0037 | 0.0278 | 0.0280 | 0.66 | 15.0 | F 77% |
| 37.2 | A | 0 | 0.0016 | 0.0112 | 0.0116 | 0.74 | 4.5 | F 81% |
| 42.0 | A | 0 | 0.0034 | 0.0241 | 0.0253 | 0.72 | 7.8 | F 82% |
| 44.5 | A | 0 | 0.0101 | 0.0706 | 0.0698 | 0.75 | 19.2 | F 71%, As 23% |
| 50.2 | A | 0.0001 | 0.0047 | 0.0354 | 0.0345 | 0.66 | 7.6 | F 78% |
| 53.4 | A | 0 | 0.0140 | 0.0991 | 0.0998 | 0.73 | 19.5 | F 75%, As 16% |
| 57.8 | A | 0.0003 | 0.0109 | 0.0902 | 0.0907 | 0.57 | 15.2 | F 74%, As 17% |
| 59.8 | A | 0.0004 | 0.0066 | 0.0631 | 0.0626 | 0.45 | 9.9 | F 81% |
| 62.1 | A | 0.0006 | 0.0098 | 0.0961 | 0.0929 | 0.44 | 13.7 | F 74% |
| 62.4 | A | 0.0002 | 0.0121 | 0.0932 | 0.0927 | 0.64 | 13.5 | F 86% |
| 66.8 | A | 0 | 0.0105 | 0.0739 | 0.0755 | 0.75 | 9.7 | F 77% |
| 71.0 | A | 0.0009 | 0.0084 | 0.100 | 0.0932 | 0.34 | 10.7 | F 73%, As 17% |
| 77.8 | A | 0.0001 | 0.0050 | 0.0372 | 0.0352 | 0.67 | 3.4 | F 88%; turns SiF₄ groups |
| 78.9 | A | 0.0009 | 0.0244 | 0.210 | 0.205 | 0.54 | 19.4 | F 70% |
| 83.1 | A | 0 | 0.0036 | 0.0261 | 0.0257 | 0.72 | 2.2 | F 89% |
| 88.1 | A | 0.0003 | 0.0002 | 0.0140 | 0.0157 | 0.06 | 1.2 | F 85% |
| 89.3 | A | 0 | 0.0194 | 0.136 | 0.133 | 0.74 | 10.0 | F 79% |
| 95.4 | A | 0.0024 | 0.0065 | 0.153 | 0.153 | 0.15 | 10.2 | F 81% |
| 97.9 | A | 0 | 0.0083 | 0.0595 | 0.0609 | 0.72 | 3.9 | F 73% |
| 100.0 | A | 0.0001 | 0.0032 | 0.0255 | 0.0254 | 0.60 | 1.6 | F 76% |
| 105.1 | A | 0.0006 | 0.0265 | 0.214 | 0.219 | 0.59 | 12.3 | F 82% |
| 106.5 | A | 0.0033 | 0.0184 | 0.276 | 0.276 | 0.25 | 15.1 | F 80% |
| 113.4 | A | 0.0002 | 0.0094 | 0.0753 | 0.0889 | 0.60 | 4.3 | F 88% |
| 114.1 | A | 0.0028 | 0.0117 | 0.209 | 0.194 | 0.20 | 9.4 | F 80% |
| 120.0 | A | 0.0024 | 0.0087 | 0.169 | 0.167 | 0.18 | 7.4 | F 87% |
| 123.2 | A | 0.0008 | 0.0378 | 0.301 | 0.295 | 0.60 | 12.4 | F 76%, Sc 15% |
| 131.0 | A | 0.0002 | 0.0110 | 0.0846 | 0.0866 | 0.64 | 3.3 | F 84% |
| 137.4 | A | 0.0171 | 0.0157 | 0.880 | 0.868 | 0.06 | 30.3 | F 83% |
| 148.1 | A | 0 | 0.0225 | 0.159 | 0.205 | 0.74 | 6.3 | F 85% |
| 152.9 | A | 0.0032 | 0.0170 | 0.264 | 0.371 | 0.24 | 10.8 | F 71%, Sc 22% |
| 153.8 | A | 0.0124 | 0.0421 | 0.854 | 0.598 | 0.17 | 17.2 | F 65%, Sc 28% |
| 158.9 | A | 0.0069 | 0.0179 | 0.435 | 0.578 | 0.14 | 15.7 | F 86% |
| 165.7 | A | 0.0003 | 0.0156 | 0.124 | 0.127 | 0.61 | 3.2 | F 88% |
| 187.3 | A | 0.0027 | 0.0268 | 0.308 | 0.268 | 0.35 | 5.5 | F 90% |
| 190.4 | A | 0.0022 | 0.0046 | 0.129 | 0.146 | 0.12 | 2.9 | F 83%, Sc 15% |
| 195.9 | A | 0.0001 | 0.0304 | 0.216 | 0.178 | 0.73 | 3.4 | F 65%, Sc 34% |
| 202.8 | A | 0.0032 | 0.0282 | 0.344 | 0.316 | 0.33 | 5.7 | F 71%, Sc 27% |
| 211.3 | A | 0.0021 | 0.0082 | 0.152 | 0.152 | 0.19 | 2.6 | F 92% |
| 223.2 | A | 0.0002 | 0.0192 | 0.145 | 0.123 | 0.66 | 1.9 | F 84% |
| 232.0 | A | 0 | 0.0105 | 0.0754 | 0.0826 | 0.72 | 1.2 | F 91%; bends AsF₆ groups |
| 238.5 | A | 0.0053 | 0.0419 | 0.532 | 0.489 | 0.31 | 6.8 | F 95%; bends AsF₆ groups |
| 238.9 | A | 0.0014 | 0.0299 | 0.272 | 0.342 | 0.49 | 4.8 | F 97%; bends AsF₆ groups |
| 242.7 | A | 0 | 0.0411 | 0.288 | 0.309 | 0.75 | 4.2 | F 94% |
| 246.1 | A | 0.0035 | 0.0412 | 0.447 | 0.552 | 0.38 | 7.3 | F 95%; bends AsF₆ groups |
| 247.0 | A | 0.0059 | 0.0234 | 0.430 | 0.397 | 0.20 | 5.2 | F 93%; bends AsF₆ groups |
| 248.1 | A | 0.0183 | 0.0567 | 1.22 | 1.03 | 0.16 | 13.4 | F 88% |
| 253.0 | A | 0.0124 | 0.0346 | 0.800 | 0.789 | 0.15 | 10.0 | F 92%; bends AsF₆ groups |
| 254.1 | A | 0.0051 | 0.0479 | 0.564 | 0.586 | 0.34 | 7.4 | F 89% |
| 260.9 | A | 0.0001 | 0.0586 | 0.417 | 0.488 | 0.73 | 5.9 | F 93%; bends AsF₆ groups |
| 266.3 | A | 0.0002 | 0.0584 | 0.417 | 0.464 | 0.73 | 5.4 | F 99%; bends SiF₄ groups |
| 272.2 | A | 0 | 0.0653 | 0.458 | 0.451 | 0.75 | 5.1 | F 96%; bends AsF₆ groups |
| 273.7 | A | 0 | 0.139 | 0.977 | 0.872 | 0.75 | 9.8 | F 94%; bends SiF₄ groups |
| 274.8 | A | 0 | 0.0252 | 0.179 | 0.290 | 0.73 | 3.2 | F 79%, Sc 17% |
| 282.9 | A | 0.0005 | 0.0576 | 0.427 | 0.590 | 0.68 | 6.3 | F 90%; bends SiF₄ groups |
| 285.7 | A | 0.0002 | 0.206 | 1.45 | 1.13 | 0.74 | 11.9 | F 73%, Sc 22% |
| 286.6 | A | 0.0011 | 0.159 | 1.17 | 1.10 | 0.69 | 11.5 | F 77%, Sc 18% |
| 319.6 | A | 0.0202 | 0.0515 | 1.27 | 1.35 | 0.14 | 11.9 | F 87% |
| 329.9 | A | 0.0003 | 0.0206 | 0.156 | 0.370 | 0.66 | 3.1 | F 76% |
| 334.8 | A | 0.0050 | 0.171 | 1.42 | 1.28 | 0.56 | 10.6 | F 80% |
| 336.5 | A | 0.0264 | 0.331 | 3.50 | 2.96 | 0.40 | 24.3 | F 94%; bends AsF₆ groups |
| 339.1 | A | 0 | 0.162 | 1.13 | 1.09 | 0.75 | 8.9 | F 83%; bends AsF₆ groups |
| 342.9 | A | 0.0062 | 0.152 | 1.34 | 1.32 | 0.51 | 10.5 | F 74%, As 19%; bends AsF₆ groups |
| 347.1 | A | 0.0064 | 0.145 | 1.30 | 1.13 | 0.50 | 8.9 | F 78%; bends AsF₆ groups |
| 349.3 | A | 0.0090 | 0.295 | 2.47 | 1.39 | 0.56 | 10.8 | F 78%; bends AsF₆ groups |
| 350.6 | A | 0.0005 | 0.0733 | 0.535 | 1.02 | 0.70 | 7.9 | F 82%; bends AsF₆ groups |
| 353.9 | A | 0.0048 | 0.146 | 1.24 | 1.29 | 0.55 | 9.9 | F 85%; bends AsF₆ groups |
| 357.8 | A | 0.0036 | 0.516 | 3.78 | 3.08 | 0.69 | 23.1 | F 92%; bends AsF₆ groups |
| 359.9 | A | 0 | 0.172 | 1.20 | 1.50 | 0.75 | 11.2 | F 82%; bends AsF₆ groups |
| 361.7 | A | 0.0030 | 0.189 | 1.46 | 1.53 | 0.64 | 11.3 | F 83%; bends AsF₆ groups |
| 364.7 | A | 0.0018 | 0.154 | 1.16 | 1.51 | 0.66 | 11.0 | F 75%, As 15%; bends AsF₆ groups |
| 366.9 | A | 0.0052 | 0.281 | 2.20 | 1.93 | 0.62 | 14.0 | F 89%; bends AsF₆ groups |
| 369.6 | A | 0.0001 | 0.0741 | 0.524 | 0.773 | 0.74 | 5.5 | F 85%; bends AsF₆ groups |
| 374.1 | A | 0.0016 | 0.135 | 1.01 | 1.02 | 0.66 | 7.2 | F 78% |
| 374.9 | A | 0.0086 | 0.0471 | 0.718 | 0.824 | 0.25 | 5.8 | F 76%; bends SiF₄ groups |
| 377.5 | A | 0.0165 | 0.0656 | 1.20 | 0.955 | 0.20 | 6.6 | F 87%; bends AsF₆ groups |
| 378.3 | A | 0.0005 | 0.258 | 1.83 | 1.78 | 0.73 | 12.4 | F 77%; bends SiF₄ groups |
| 381.8 | A | 0.0002 | 0.223 | 1.57 | 1.24 | 0.74 | 8.5 | F 79%; bends SiF₄ groups |
| 383.9 | A | 0.0030 | 0.130 | 1.04 | 1.30 | 0.59 | 8.8 | F 79%; bends SiF₄ groups |
| 388.4 | A | 0.0065 | 0.180 | 1.55 | 1.29 | 0.53 | 8.6 | F 77%; bends AsF₆ groups |
| 393.4 | A | 0 | 0.0806 | 0.565 | 0.798 | 0.75 | 5.2 | F 78%, As 19%; bends AsF₆ groups |
| 396.0 | A | 0.0194 | 0.0718 | 1.38 | 1.17 | 0.19 | 7.6 | F 73%, As 15%; bends AsF₆ groups |
| 406.1 | A | 0 | 0.131 | 0.917 | 1.33 | 0.75 | 8.3 | F 82%; bends AsF₆ groups |
| 413.5 | A | 0.0025 | 0.194 | 1.47 | 1.24 | 0.65 | 7.6 | F 79%; stretches Sc–F |
| 432.0 | A | 0.0017 | 0.0493 | 0.423 | 0.418 | 0.54 | 2.4 | F 52%, Sc 43%; stretches Sc–F |
| 441.9 | A | 0.0036 | 0.198 | 1.55 | 1.51 | 0.62 | 8.4 | Sc 63%, F 35%; stretches Sc–F |
| 454.8 | A | 0 | 0.152 | 1.06 | 0.995 | 0.75 | 5.3 | F 79%, Sc 20%; stretches Sc–F |
| 462.1 | A | 0.0022 | 0.224 | 1.66 | 1.40 | 0.68 | 7.3 | F 75%, Sc 24%; stretches Sc–F |
| 468.4 | A | 0.0089 | 0.244 | 2.11 | 1.96 | 0.53 | 10.1 | F 72%, Sc 27%; stretches Sc–F |
| 480.6 | A | 0.0009 | 0.211 | 1.52 | 1.76 | 0.72 | 8.7 | F 83%; stretches Sc–F |
| 481.3 | A | 0 | 0.467 | 3.27 | 2.14 | 0.75 | 10.6 | F 90%; stretches Sc–F |
| 510.1 | A | 0.111 | 0.162 | 6.12 | 6.27 | 0.09 | 28.7 | F 85%; stretches Sc–F |
| 518.5 | A | 0.0580 | 0.204 | 4.04 | 3.35 | 0.18 | 15.0 | F 86%; stretches Sc–F |
| 533.9 | A | 0.0268 | 0.777 | 6.64 | 4.49 | 0.54 | 19.3 | F 90%; stretches As–F out of phase |
| 544.2 | A | 0.0232 | 0.0734 | 1.56 | 1.87 | 0.16 | 7.8 | F 87%; stretches As–F out of phase |
| 556.2 | A | 0.0004 | 0.776 | 5.45 | 4.82 | 0.75 | 19.7 | F 95%; stretches As–F out of phase |
| 597.1 | A | 0 | 0.241 | 1.69 | 1.77 | 0.75 | 6.6 | F 96%; stretches As–F out of phase |
| 600.0 | A | 0.0463 | 0.0943 | 2.75 | 2.33 | 0.11 | 8.6 | F 96%; stretches Sc–F |
| 648.7 | A | 0.588 | 0.272 | 28.3 | 30.0 | 0.03 | 100.0 | F 88%; stretches As–F |
| 663.4 | A | 0.182 | 0.263 | 10.0 | 10.9 | 0.09 | 35.3 | F 78%, As 21%; stretches As–F out of phase |
| 677.1 | A | 0.439 | 0.577 | 23.8 | 28.1 | 0.08 | 88.7 | F 95%; stretches As–F |
| 685.9 | A | 0.933 | 0.171 | 43.2 | 31.7 | 0.01 | 98.6 | F 94%; stretches As–F |
| 714.7 | A | 0.140 | 0.275 | 8.25 | 14.1 | 0.11 | 41.6 | F 78%, As 21%; stretches As–F out of phase |
| 721.5 | A | 0.682 | 0.295 | 32.7 | 26.5 | 0.03 | 77.2 | F 81%, As 19%; stretches As–F out of phase |
| 743.9 | A | 0.0796 | 0.114 | 4.38 | 7.20 | 0.08 | 20.2 | F 83%, As 17%; stretches As–F |
| 748.0 | A | 0.545 | 0.182 | 25.8 | 24.2 | 0.02 | 67.4 | F 80%, As 20%; stretches As–F out of phase |
| 759.4 | A | 0.360 | 0.470 | 19.5 | 14.5 | 0.08 | 39.5 | F 80%, As 20%; stretches As–F out of phase |
| 762.3 | A | 0.0117 | 0.0138 | 0.622 | 5.64 | 0.07 | 15.3 | F 71%, As 29%; stretches As–F out of phase |
| 767.1 | A | 0.378 | 0.0897 | 17.7 | 11.2 | 0.02 | 30.2 | F 92%; stretches Si–F symmetrically |
| 771.6 | A | 0.109 | 0.137 | 5.85 | 7.24 | 0.08 | 19.4 | F 78%, As 21%; stretches As–F out of phase |
| 784.1 | A | 0.0049 | 0.0279 | 0.416 | 4.56 | 0.25 | 12.0 | F 72%, As 28%; stretches As–F out of phase |
| 785.4 | A | 0.528 | 0.0593 | 24.2 | 20.4 | 0.01 | 53.3 | F 97%; stretches Si–F symmetrically |
| 924.3 | A | 0.0538 | 0.0650 | 2.88 | 2.69 | 0.07 | 5.7 | F 54%, Si 46%; stretches Si–F out of phase |
| 997.0 | A | 0.0014 | 0.177 | 1.30 | 1.18 | 0.69 | 2.3 | F 50%, Si 50%; stretches Si–F out of phase |
| 1012.1 | A | 0.0001 | 0.137 | 0.959 | 0.800 | 0.75 | 1.5 | F 50%, Si 50%; stretches Si–F out of phase |
| 1021.8 | A | 0.0009 | 0.162 | 1.17 | 1.10 | 0.71 | 2.1 | Si 51%, F 49%; stretches Si–F out of phase |
| 1032.6 | A | 0.0024 | 0.122 | 0.959 | 1.20 | 0.61 | 2.2 | Si 50%, F 50%; stretches Si–F out of phase |
| 1043.3 | A | 0.0007 | 0.214 | 1.53 | 1.42 | 0.72 | 2.6 | Si 51%, F 49%; stretches Si–F out of phase |

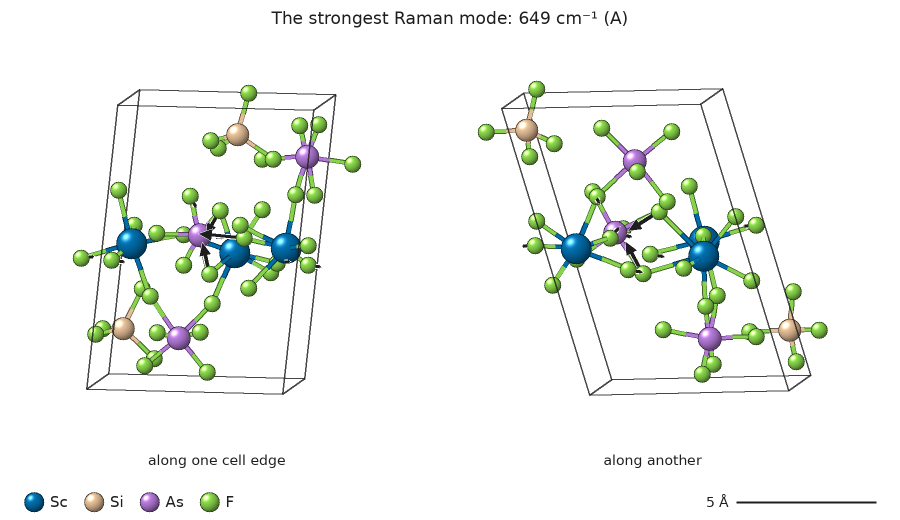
The strongest Raman mode of polymorph S1 of Sc3Si2As3F32, at 649 cm⁻¹ (A). Its kinetic energy and motion: F 88%; stretches As–F. The arrows give the atoms' displacements, much enlarged and seen along two edges of the cell. Those under 15% of the largest are left out.

With each line a Lorentzian of 6 cm⁻¹, an assumed width, the spectrum's peaks are as follows, in % of the tallest.

| cm⁻¹ | Height |
| --- | --- |
| 32 | 17.4 |
| 44 | 28.6 |
| 54 | 33.5 |
| 62 | 43.2 |
| 79 | 26.4 |
| 89 | 16.9 |
| 96 | 18.1 |
| 106 | 28.7 |
| 114 | 19.7 |
| 122 | 19.4 |
| 138 | 31.1 |
| 154 | 31.3 |
| 158 | 23.0 |
| 188 | 8.1 |
| 196 | 6.1 |
| 203 | 7.2 |
| 211 | 4.3 |
| 224 | 3.7 |
| 239 | 16.4 |
| 248 | 28.4 |
| 253 | 22.9 |
| 261 | 11.9 |
| 266 | 11.4 |
| 274 | 19.2 |
| 286 | 25.5 |
| 320 | 13.8 |
| 336 | 39.7 |
| 350 | 33.2 |
| 358 | 44.2 |
| 378 | 31.5 |
| 394 | 14.8 |
| 406 | 11.0 |
| 413 | 9.6 |
| 432 | 4.1 |
| 442 | 9.1 |
| 455 | 7.5 |
| 462 | 10.3 |
| 468 | 12.3 |
| 481 | 18.8 |
| 510 | 28.5 |
| 518 | 17.9 |
| 534 | 19.7 |
| 544 | 10.4 |
| 556 | 19.2 |
| 599 | 12.2 |
| 649 | 93.7 |
| 664 | 41.5 |
| 677 | 92.9 |
| 686 | 100.0 |
| 715 | 52.5 |
| 722 | 79.0 |
| 748 | 73.2 |
| 760 | 54.4 |
| 767 | 45.6 |
| 785 | 60.6 |
| 924 | 5.4 |
| 997 | 2.3 |
| 1012 | 1.8 |
| 1022 | 2.3 |
| 1033 | 2.4 |
| 1043 | 2.6 |

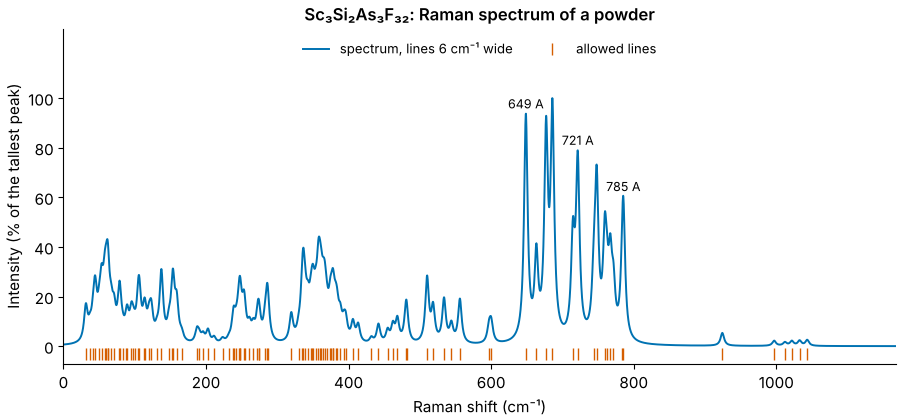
The Stokes Raman spectrum of a powder of polymorph S1 of Sc3Si2As3F32, for a laser at 532 nm and 300 K, with resonance left out, with an assumed width of 6 cm⁻¹. The ticks mark every real line that symmetry allows.

## Error bars

The program's estimate of 0.0581 Å² is 1% of the largest slope, 4.59 Å². An area goes as a slope's square, so the strongest lines' areas are within about 3%, and weak lines' less well.

The error bars are numerical, and rounded up. They leave out the functional's own error, which is usually the larger, and all effects of temperature.

```
Our DFT code, r²SCAN, the Raman tensors by third-order perturbation theory: 40 atoms (P1 at rest), 3×2×2 k-points, 500 eV, 8 s on one NVIDIA H100 GPU
```

## Limits

The polarisability is the static one. Widths are assumed, and overtones and longitudinal lines are left out.
